# Inelastic neutron scattering: CeCr2AgO8, polymorph S1

The nominal charges in CeCr2AgO8 are Ce +3, Cr +6, Ag +1 and O -2.

The phonons here are calculated in the learned interatomic potential that was used for the structure search.

A neutron that creates a phonon loses that phonon's energy, so the scattering at each momentum transfer Q maps the spectrum. For one mode of angular frequency ω and eigenvector e, the strength is |Σ b·exp(−Q·U·Q/2)·(Q·e)/√m|²·(n + 1)·ħ/(2ω). Σ runs over the primitive cell's N atoms, b is the natural element's coherent scattering length in pymatgen's table, U the atom's mean square displacement, m its mass and n the mode's occupation. The dynamical matrix is taken at Q with the atoms' positions in its phases, so e already holds the phase factor through which the atoms interfere. S(Q, E) is the sum of the strengths in an energy bin, averaged over the directions of Q, and divided by N and by the bin's width. Modes under 0.1 THz are left out.

## Polymorph S1

The phonons are the learned potential's, from a supercell of 3072 atoms. In each of 40 shells of Q, 0.25 1/Å thick, 100 vectors were drawn at random. The table gives S(Q, E) in thousandths of fm² per meV and atom, averaged over ranges of Q in 1/Å. Empty rows are skipped. Below the optical modes the scattering comes from few of the vectors, and is the least sure. Warming fills the low modes, but its thermal factor also weakens every one-phonon line, so the warm spectrum can lie under the cold one at high energies.

| Energy (meV) | 20 K, Q 0 to 2 | 20 K, Q 2 to 4 | 20 K, Q 4 to 6 | 20 K, Q 6 to 8 | 20 K, Q 8 to 10 | 300 K, Q 2 to 10 |
| --- | --- | --- | --- | --- | --- | --- |
| 0.0 to 2.6 | 0.3 | 2.5 | 16.4 | 17.4 | 31.3 | 99.8 |
| 2.6 to 5.2 | 1.2 | 18.5 | 47.0 | 76.9 | 122.0 | 203.5 |
| 5.2 to 7.8 | 1.9 | 30.1 | 70.4 | 113.5 | 189.7 | 231.9 |
| 7.8 to 10.4 | 2.0 | 26.3 | 73.2 | 120.0 | 188.7 | 196.5 |
| 10.4 to 13.0 | 2.1 | 24.2 | 65.1 | 107.2 | 152.6 | 138.2 |
| 13.0 to 15.6 | 1.9 | 21.5 | 59.8 | 98.2 | 158.6 | 116.0 |
| 15.6 to 18.2 | 3.6 | 37.6 | 107.2 | 170.0 | 255.7 | 175.8 |
| 18.2 to 20.8 | 3.0 | 29.0 | 80.5 | 131.8 | 185.4 | 120.2 |
| 20.8 to 23.4 | 2.7 | 25.8 | 65.2 | 105.6 | 164.2 | 94.1 |
| 23.4 to 26.0 | 2.7 | 22.4 | 58.4 | 103.8 | 140.7 | 80.2 |
| 26.0 to 28.6 | 2.0 | 18.0 | 47.8 | 81.9 | 122.2 | 62.4 |
| 28.6 to 31.2 | 1.5 | 10.6 | 27.8 | 48.0 | 68.6 | 34.7 |
| 39.0 to 41.6 | 0.7 | 6.2 | 16.3 | 27.3 | 39.8 | 16.8 |
| 41.6 to 44.3 | 2.9 | 20.6 | 56.1 | 95.0 | 139.7 | 56.9 |
| 44.3 to 46.9 | 4.3 | 21.8 | 55.9 | 96.4 | 135.6 | 55.5 |
| 46.9 to 49.5 | 3.2 | 12.8 | 33.3 | 57.1 | 88.0 | 33.5 |
| 49.5 to 52.1 | 1.0 | 3.7 | 9.0 | 16.6 | 26.2 | 9.5 |
| 52.1 to 54.7 | 1.0 | 4.8 | 13.6 | 23.7 | 36.7 | 14.0 |
| 54.7 to 57.3 | 1.6 | 7.0 | 18.9 | 35.9 | 50.2 | 19.9 |
| 98.9 to 101.5 | 0.0 | 0.0 | 0.0 | 0.0 | 0.1 | 0.0 |
| 101.5 to 104.1 | 0.5 | 4.1 | 8.5 | 16.6 | 22.1 | 8.9 |
| 104.1 to 106.7 | 1.1 | 6.1 | 14.2 | 26.7 | 38.4 | 14.4 |
| 106.7 to 109.3 | 0.9 | 4.6 | 10.8 | 20.2 | 29.2 | 10.7 |
| 109.3 to 111.9 | 0.7 | 3.4 | 7.9 | 16.7 | 23.0 | 8.3 |
| 111.9 to 114.5 | 0.4 | 3.5 | 7.6 | 15.6 | 19.9 | 7.6 |
| 114.5 to 117.1 | 0.3 | 2.7 | 5.2 | 11.8 | 14.3 | 5.5 |
| 117.1 to 119.7 | 0.2 | 1.7 | 3.8 | 7.5 | 10.3 | 3.8 |
| 119.7 to 122.3 | 0.0 | 0.1 | 0.2 | 0.4 | 0.6 | 0.2 |

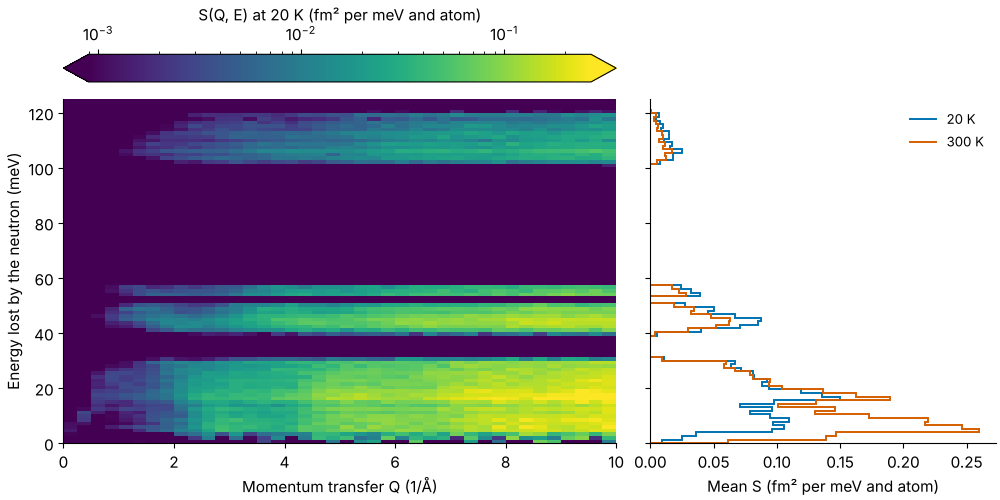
The coherent one-phonon scattering by a powder of S1 at 20 K (left, on a logarithmic scale), and its mean over Q from 2 to 10 1/Å at two temperatures (right). The speckle comes from sampling 100 vectors in each shell of Q.

These are the peaks of the mean spectrum at 20 K. A peak is a bin, 1.30 meV wide, that stands over three combined standard errors above the dip between it and any higher one. The search starts after the first bin that lies wholly above 0.1 THz, and at most the ten highest are listed.

| Energy (meV) | THz | S (fm² per meV and atom) | Standard error of S over ten batches of directions |
| --- | --- | --- | --- |
| 8.5 | 2.05 | 0.1099 | ±0.0025 |
| 12.4 | 2.99 | 0.0960 | ±0.0025 |
| 16.3 | 3.93 | 0.1496 | ±0.0032 |
| 44.9 | 10.86 | 0.0877 | ±0.0015 |
| 48.8 | 11.80 | 0.0501 | ±0.0008 |
| 54.0 | 13.06 | 0.0394 | ±0.0007 |
| 106.1 | 25.65 | 0.0251 | ±0.0004 |
| 111.3 | 26.91 | 0.0148 | ±0.0003 |
| 119.1 | 28.80 | 0.0069 | ±0.0002 |

## Limits

As a test, six supercells were drawn from the harmonic phonons' own distribution of displacements, with zero-point motion. This is the rms force that the harmonic constants miss in them, as a share of the whole, at the first of 100, 300 and 600 K where it passes 40%. The test's supercell is smaller than the phonons', and has harmonic constants of its own. A large share need not shift an element's mean frequency much.

| T (K) | All atoms of S1 | O | Cr | Ag | Ce |
| --- | --- | --- | --- | --- | --- |
| 300 | 23% | 24% | 20% | 46% | 31% |

The bars cover the sampling alone. Incoherent scattering, absorption, scattering by several phonons and the modes' widths are left out, as is which Q and E an instrument can reach. For Ag in S1 46% of the rms force isn't harmonic at 300 K, so that element's motion is rough from there. No separate long-range electric term is added to the phonons, so the splitting of longitudinal from transverse optical modes is missing at Γ and rough near it. The potential has no spins, and magnetic scattering is left out.
